# Inelastic neutron scattering: Cs6KTlZn6Au4Cl24, polymorph S25

The nominal charges in Cs6KTlZn6Au4Cl24 are Cs +1, K +1, Tl +1, Zn +2, Au +1 and Cl -1.

The phonons here are calculated in the learned interatomic potential that was used for the structure search.

A neutron that creates a phonon loses that phonon's energy, so the scattering at each momentum transfer Q maps the spectrum. For one mode of angular frequency ω and eigenvector e, the strength is |Σ b·exp(−Q·U·Q/2)·(Q·e)/√m|²·(n + 1)·ħ/(2ω). Σ runs over the primitive cell's N atoms, b is the natural element's coherent scattering length in pymatgen's table, U the atom's mean square displacement, m its mass and n the mode's occupation. The dynamical matrix is taken at Q with the atoms' positions in its phases, so e already holds the phase factor through which the atoms interfere. S(Q, E) is the sum of the strengths in an energy bin, averaged over the directions of Q, and divided by N and by the bin's width. Modes under 0.1 THz are left out.

## Polymorph S25

The phonons are the learned potential's, from a supercell of 210 atoms. In each of 40 shells of Q, 0.25 1/Å thick, 100 vectors were drawn at random. The table gives S(Q, E) in thousandths of fm² per meV and atom, averaged over ranges of Q in 1/Å. Empty rows are skipped. Below the optical modes the scattering comes from few of the vectors, and is the least sure. Warming fills the low modes, but its thermal factor also weakens every one-phonon line, so the warm spectrum can lie under the cold one at high energies.

| Energy (meV) | 20 K, Q 0 to 2 | 20 K, Q 2 to 4 | 20 K, Q 4 to 6 | 20 K, Q 6 to 8 | 20 K, Q 8 to 10 | 300 K, Q 2 to 10 |
| --- | --- | --- | --- | --- | --- | --- |
| 0.0 to 1.2 | 23.9 | 224.0 | 532.5 | 1018.6 | 1299.8 | 1284.3 |
| 1.2 to 2.3 | 42.1 | 434.0 | 899.7 | 1534.8 | 1961.3 | 1565.1 |
| 2.3 to 3.5 | 37.2 | 344.2 | 768.2 | 1275.8 | 1728.2 | 1159.4 |
| 3.5 to 4.7 | 24.4 | 217.0 | 489.1 | 836.3 | 1117.4 | 662.1 |
| 4.7 to 5.8 | 22.2 | 196.7 | 439.9 | 731.0 | 1014.3 | 505.2 |
| 5.8 to 7.0 | 16.4 | 136.9 | 318.4 | 546.0 | 711.2 | 320.0 |
| 7.0 to 8.2 | 17.8 | 141.2 | 320.0 | 545.8 | 743.2 | 281.6 |
| 8.2 to 9.3 | 16.1 | 133.2 | 291.5 | 500.5 | 703.1 | 246.7 |
| 9.3 to 10.5 | 20.8 | 159.8 | 357.9 | 581.2 | 830.0 | 258.0 |
| 10.5 to 11.6 | 18.7 | 143.7 | 333.2 | 547.2 | 740.2 | 217.0 |
| 11.6 to 12.8 | 16.3 | 116.9 | 281.8 | 467.7 | 625.0 | 170.2 |
| 12.8 to 14.0 | 14.3 | 102.4 | 246.9 | 404.4 | 545.5 | 135.8 |
| 14.0 to 15.1 | 15.4 | 107.5 | 261.7 | 449.3 | 592.2 | 134.5 |
| 15.1 to 16.3 | 11.7 | 90.1 | 209.9 | 363.3 | 487.2 | 112.5 |
| 16.3 to 17.5 | 11.2 | 76.8 | 194.5 | 312.2 | 440.8 | 97.3 |
| 17.5 to 18.6 | 7.0 | 46.5 | 115.4 | 194.5 | 254.3 | 58.2 |
| 18.6 to 19.8 | 0.0 | 0.2 | 0.4 | 0.5 | 0.4 | 0.2 |
| 19.8 to 21.0 | 1.9 | 10.5 | 27.5 | 47.0 | 63.1 | 14.8 |
| 24.5 to 25.6 | 3.0 | 16.4 | 42.7 | 73.8 | 96.9 | 14.7 |
| 25.6 to 26.8 | 4.2 | 20.4 | 55.6 | 94.4 | 130.7 | 24.2 |
| 26.8 to 28.0 | 0.2 | 0.8 | 2.3 | 3.5 | 3.7 | 1.0 |
| 28.0 to 29.1 | 1.7 | 8.7 | 22.7 | 36.9 | 55.3 | 9.5 |
| 30.3 to 31.4 | 3.0 | 15.4 | 40.2 | 69.4 | 90.8 | 11.1 |
| 31.4 to 32.6 | 0.0 | 0.0 | 0.1 | 0.0 | 0.1 | 0.0 |
| 32.6 to 33.8 | 1.6 | 8.0 | 21.6 | 36.4 | 48.9 | 6.3 |
| 33.8 to 34.9 | 1.6 | 7.2 | 19.2 | 32.4 | 39.0 | 4.8 |
| 34.9 to 36.1 | 2.8 | 15.4 | 40.7 | 71.8 | 97.4 | 17.8 |
| 36.1 to 37.3 | 2.6 | 13.8 | 37.7 | 65.0 | 84.1 | 14.5 |
| 37.3 to 38.4 | 3.3 | 18.5 | 49.5 | 81.7 | 110.8 | 17.0 |
| 38.4 to 39.6 | 4.8 | 26.7 | 69.3 | 118.1 | 159.0 | 23.2 |
| 39.6 to 40.8 | 5.6 | 31.3 | 82.9 | 135.9 | 184.3 | 25.3 |
| 40.8 to 41.9 | 1.8 | 7.6 | 21.8 | 35.8 | 46.0 | 6.7 |
| 41.9 to 43.1 | 1.2 | 5.2 | 16.5 | 23.4 | 36.8 | 4.7 |
| 43.1 to 44.3 | 2.8 | 11.8 | 33.7 | 54.6 | 74.9 | 10.9 |
| 44.3 to 45.4 | 3.1 | 13.8 | 38.1 | 61.2 | 79.2 | 7.8 |

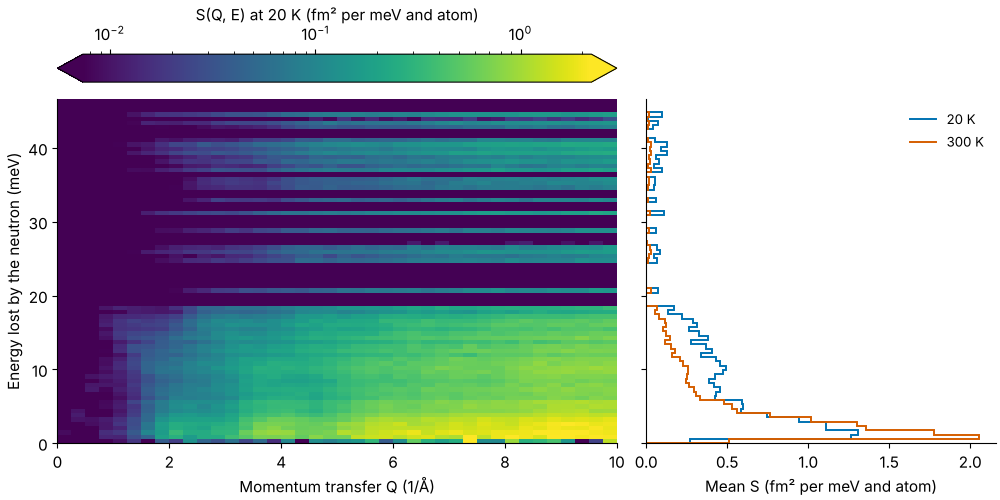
The coherent one-phonon scattering by a powder of S25 at 20 K (left, on a logarithmic scale), and its mean over Q from 2 to 10 1/Å at two temperatures (right). The speckle comes from sampling 100 vectors in each shell of Q.

These are the peaks of the mean spectrum at 20 K. A peak is a bin, 0.58 meV wide, that stands over three combined standard errors above the dip between it and any higher one. The search starts after the first bin that lies wholly above 0.1 THz, and at most the ten highest are listed. The spectrum is highest at 1.5 meV, with S = 1.3049 ±0.0339, but that bin doesn't pass this test, so the table omits it.

| Energy (meV) | THz | S (fm² per meV and atom) | Standard error of S over ten batches of directions |
| --- | --- | --- | --- |
| 7.3 | 1.76 | 0.4554 | ±0.0067 |
| 10.2 | 2.46 | 0.4907 | ±0.0076 |
| 12.5 | 3.03 | 0.4076 | ±0.0053 |
| 14.3 | 3.45 | 0.3816 | ±0.0037 |
| 16.0 | 3.87 | 0.3123 | ±0.0051 |
| 18.3 | 4.44 | 0.1698 | ±0.0028 |
| 31.2 | 7.53 | 0.1079 | ±0.0015 |
| 37.0 | 8.94 | 0.1003 | ±0.0007 |
| 39.3 | 9.50 | 0.1256 | ±0.0016 |
| 40.5 | 9.79 | 0.1270 | ±0.0021 |

## Limits

As a test, six supercells were drawn from the harmonic phonons' own distribution of displacements, with zero-point motion. This is the rms force that the harmonic constants miss in them, as a share of the whole, at the first of 100, 300 and 600 K where it passes 40%. A large share need not shift an element's mean frequency much.

| T (K) | All atoms of S25 | Cl | K | Zn | Cs | Au | Tl |
| --- | --- | --- | --- | --- | --- | --- | --- |
| 100 | 24% | 24% | 30% | 25% | 32% | 18% | 42% |
| 300 | 43% | 45% | 52% | 36% | 61% | 33% | 54% |

The bars cover the sampling alone. Incoherent scattering, absorption, scattering by several phonons and the modes' widths are left out, as is which Q and E an instrument can reach. With the force constants interpolated between the supercell's own wave vectors, S25 has imaginary modes down to 0.17i THz, which are left out of any sum that meets them. At q = (1/2, 0, 1/2) in the conventional cell's reciprocal axes, interpolation gives 0.17i THz, and a supercell that holds that wave vector gives 0.31 THz. So that mode is an artefact of the interpolation. In S25 43% of the rms force at 300 K isn't harmonic, so its values at that temperature and above are rough. For Tl in S25 42% of the rms force isn't harmonic at 100 K, so that element's motion is rough from there. No separate long-range electric term is added to the phonons, so the splitting of longitudinal from transverse optical modes is missing at Γ and rough near it.

Further known sources of error: the cell's limited size.
